# Isotope shifts of the vibrations: NaZn2AsSe, polymorph F1

The nominal charges in NaZn2AsSe are Na +1, Zn +2, As -3 and Se -2.

## Ordering S4 (P-3m1)

It stands for 60% of the polymorph at 300 K. Its modes are its own, so what follows isn't averaged with other orderings.

The modes are from r²SCAN+rVV10, in our DFT code.

Changing an isotope changes the masses and leaves the force constants alone, so the shifts show which atoms each line belongs to. The dynamical matrix was built again from the force constants that were calculated for the vibrations at Γ, with each of the elements below in turn given another mass, and modes were paired by the overlap of their eigenvectors. A star marks a pair whose squared overlap is under 0.7, where the new mass mixes neighbouring modes and the shift means little. The masses are physical constants.

| Element | Usual mass (amu) | Substituted mass (amu) |
| --- | --- | --- |
| Zn | 65.380 | 67.925 |
| Se | 78.971 | 81.917 |

| cm⁻¹ | Symmetry | Zn's share (%), and shift with ⁶⁸Zn (cm⁻¹) | Se's share (%), and shift with ⁸²Se (cm⁻¹) |
| --- | --- | --- | --- |
| 39.0 | Eg | 48, -0.36 | 26, -0.19 |
| 41.8 | Eu | 40, -0.32 | 25, -0.19 |
| 57.0 | A1g | 64, -0.70 | 19, -0.20 |
| 58.6 | Eg | 48, -0.54 | 25, -0.27 |
| 60.6 | A2u | 82, -0.95 | 11, -0.12 |
| 76.9 | A1g | 74, -1.07 | 11, -0.16 |
| 122.3 | Eu | 20, -0.49 | 0, 0.00 |
| 137.5 | Eu | 6, -0.15 | 0, 0.00 |
| 137.8 | A2u | 6, -0.17 | 48, -1.22 |
| 145.2 | Eg | 51, -1.40 | 49, -1.27 |
| 148.0 | Eu | 39, -1.08 | 49, -1.31 |
| 158.4 | A1g | 4, -0.12 | 64, -1.84 |
| 167.8 | A2u | 5, -0.17 | 4, -0.13 |
| 205.4 | A2u | 26, -1.07 | 10, -0.38 |
| 228.2 | A2u | 38, -1.54 | 0, -0.01 |
| 233.1 | A1g | 58, -2.56 | 6, -0.24 |
| 263.0 | Eg | 52, -2.59 | 0, 0.00 |
| 263.2 | Eu | 52, -2.58 | 0, 0.00 |

For a small change of mass, or a mode that the element dominates, and unless the mode mixes with a near one of its own symmetry, a shift is close to ω[√(1 − s(1 − m/m′)) − 1], where m and m′ are the two masses and s is the element's share of the kinetic energy. That is exact for a diatomic molecule, and for any mode to first order in the change of mass. For the mode at 263 cm⁻¹ (Eg) with ⁶⁸Zn that is 263.0 × [√(1 − 0.524 × 0.0375) − 1] = -2.60 cm⁻¹, against -2.59 from the whole matrix. The shifts are harmonic, and leave out the change of volume and the disorder of a mixture of isotopes.

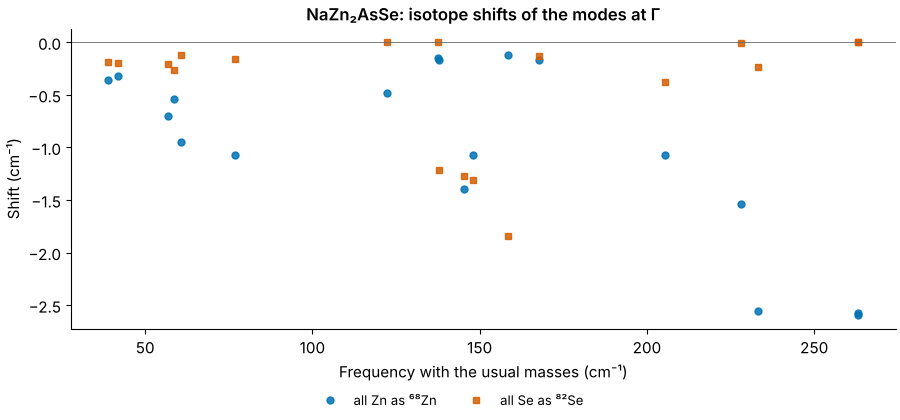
How far each real mode at Γ of ordering S4 (P-3m1) moves when all atoms of one element are given another isotope's mass.

## Ordering S2 (P3m1)

It stands for 13% of the polymorph at 300 K. Its modes are its own, so what follows isn't averaged with other orderings.

The modes are from r²SCAN+rVV10, in our DFT code.

Changing an isotope changes the masses and leaves the force constants alone, so the shifts show which atoms each line belongs to. The dynamical matrix was built again from the force constants that were calculated for the vibrations at Γ, with each of the elements below in turn given another mass, and modes were paired by the overlap of their eigenvectors. A star marks a pair whose squared overlap is under 0.7, where the new mass mixes neighbouring modes and the shift means little. The masses are physical constants.

| Element | Usual mass (amu) | Substituted mass (amu) |
| --- | --- | --- |
| Zn | 65.380 | 67.925 |
| Se | 78.971 | 81.917 |

| cm⁻¹ | Symmetry | Zn's share (%), and shift with ⁶⁸Zn (cm⁻¹) | Se's share (%), and shift with ⁸²Se (cm⁻¹) |
| --- | --- | --- | --- |
| 58.1 | E | 48, -0.54 | 26, -0.28 |
| 63.5 | A1 | 84, -1.01 | 8, -0.10 |
| 128.5 | E | 16, -0.40 | 1, -0.03 |
| 147.1 | E | 42, -1.13 | 47, -1.24 |
| 150.2 | A1 | 10, -0.29 | 62, -1.70 |
| 176.0 | A1 | 3, -0.09 | 3, -0.08 |
| 221.0 | A1 | 61, -2.54 | 1, -0.04 |
| 263.2 | E | 52, -2.59 | 0, 0.00 |

For a small change of mass, or a mode that the element dominates, and unless the mode mixes with a near one of its own symmetry, a shift is close to ω[√(1 − s(1 − m/m′)) − 1], where m and m′ are the two masses and s is the element's share of the kinetic energy. That is exact for a diatomic molecule, and for any mode to first order in the change of mass. For the mode at 263 cm⁻¹ (E) with ⁶⁸Zn that is 263.2 × [√(1 − 0.523 × 0.0375) − 1] = -2.59 cm⁻¹, against -2.59 from the whole matrix. The shifts are harmonic, and leave out the change of volume and the disorder of a mixture of isotopes.

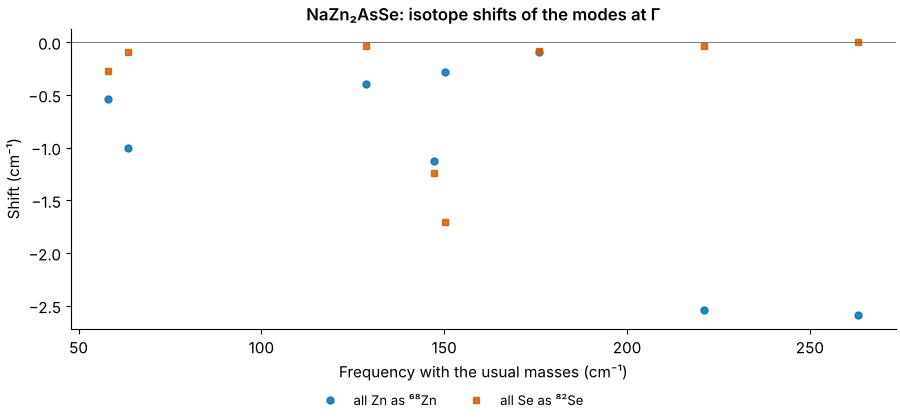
How far each real mode at Γ of ordering S2 (P3m1) moves when all atoms of one element are given another isotope's mass.

## Ordering F1-1 (C2/m)

It stands for 12% of the polymorph at 300 K. Its modes are its own, so what follows isn't averaged with other orderings.

The modes are from r²SCAN+rVV10, in our DFT code.

Changing an isotope changes the masses and leaves the force constants alone, so the shifts show which atoms each line belongs to. The dynamical matrix was built again from the force constants that were calculated for the vibrations at Γ, with each of the elements below in turn given another mass, and modes were paired by the overlap of their eigenvectors. A star marks a pair whose squared overlap is under 0.7, where the new mass mixes neighbouring modes and the shift means little. The masses are physical constants.

| Element | Usual mass (amu) | Substituted mass (amu) |
| --- | --- | --- |
| Zn | 65.380 | 67.925 |
| Se | 78.971 | 81.917 |

| cm⁻¹ | Symmetry | Zn's share (%), and shift with ⁶⁸Zn (cm⁻¹) | Se's share (%), and shift with ⁸²Se (cm⁻¹) |
| --- | --- | --- | --- |
| 44.8 | Ag | 53, -0.46 | 18, -0.15 |
| 45.2 | Bu | 49, -0.43 | 21, -0.18 |
| 48.2 | Bg | 50, -0.46 | 20, -0.18 |
| 50.5 | Au | 50, -0.49 | 22, -0.21 |
| 54.9 | Ag | 83, -0.87 | 5, -0.06 |
| 55.4 | Bg | 56, -0.59 | 21, -0.22 |
| 58.6 | Bg | 48, -0.54 | 26, -0.28 |
| 59.4 | Ag | 46, -0.53 | 25, -0.28 |
| 60.1 | Bu | 74, -0.84 | 17, -0.19 |
| 67.3 | Ag | 36, -0.46 | 40, -0.50 |
| 71.2 | Ag | 68, -0.92 | 19, -0.25 |
| 75.7 | Au | 54, -0.78 | 22, -0.31 |
| 76.5 | Bg | 54, -0.80 | 20, -0.28 |
| 82.4 | Bu | 76, -1.19 | 9, -0.14 |
| 83.3 | Au | 58, -0.93 | 18, -0.28 |
| 87.9 | Ag | 48, -0.81 | 27, -0.44 |
| 93.9 | Bu | 48, -0.87 | 35, -0.63 |
| 98.6 | Bu | 49, -0.92 | 32, -0.55 |
| 114.6 | Ag | 67, -1.47 | 14, -0.29 |
| 125.2 | Bu | 38, -0.91 | 33, -0.76 |
| 125.8 | Au | 17, -0.41 | 4, -0.09 |
| 125.8 | Bg | 21, -0.51 | 10, -0.24 |
| 126.4 | Bg | 9, -0.21 | 1, -0.03 |
| 126.6 | Bu | 7, -0.18 | 3, -0.07 |
| 128.3 | Au | 9, -0.21 | 0, -0.01 |
| 133.1 | Ag | 6, -0.16 | 15, -0.40 |
| 136.3 | Ag | 63, -1.70 | 9, -0.24 |
| 138.8 | Bu | 6, -0.15 | 3, -0.09 |
| 141.7 | Ag | 12, -0.27 | 30, -0.77 |
| 148.5 | Au | 35, -0.97 | 52, -1.38 |
| 149.0 | Bu | 21, -0.59 | 50, -1.35 |
| 151.0 | Bg | 28, -0.79 | 48, -1.29 |
| 153.8 | Ag | 10, -0.31 | 39, -1.13 |
| 156.0 | Au | 39, -1.14 | 56, -1.56 |
| 156.6 | Ag | 7, -0.23 | 22, -0.55 |
| 156.8 | Bg | 39, -1.13 | 53, -1.50 |
| 161.9 | Ag | 15, -0.46 | 21, -0.59 |
| 163.7 | Bu | 45, -1.63 | 22, -0.66 |
| 167.7 | Bu | 31, -0.77 | 10, -0.30 |
| 179.6 | Ag | 16, -0.53 | 5, -0.18 |
| 179.7 | Bu | 8, -0.28 | 10, -0.32 |
| 186.4 | Bu | 26, -0.95 | 37, -1.23 |
| 187.2 | Ag | 40, -1.38 | 39, -1.31 |
| 197.1 | Bu | 32, -1.11 | 37, -1.34 |
| 202.7 | Ag | 38, -1.51 | 54, -1.96 |
| 206.3 | Bu | 56, -2.17 | 11, -0.38 |
| 208.0 | Ag | 41, -1.59 | 10, -0.35 |
| 215.9 | Bu | 51, -2.07 | 7, -0.26 |
| 218.6 | Ag | 55, -2.23 | 1, -0.05 |
| 234.3 | Bu | 52, -2.28 | 8, -0.33 |
| 235.5 | Ag | 43, -1.87 | 2, -0.07 |
| 241.1 | Bu | 47, -2.12 | 4, -0.18 |
| 246.8 | Bg | 48, -2.22 | 0, 0.00 |
| 247.0 | Ag | 52, -2.39 | 5, -0.23 |
| 248.3 | Au | 46, -2.16 | 0, -0.01 |
| 254.1 | Au | 49, -2.35 | 0, 0.00 |
| 254.4 | Bg | 49, -2.32 | 0, 0.00 |

For a small change of mass, or a mode that the element dominates, and unless the mode mixes with a near one of its own symmetry, a shift is close to ω[√(1 − s(1 − m/m′)) − 1], where m and m′ are the two masses and s is the element's share of the kinetic energy. That is exact for a diatomic molecule, and for any mode to first order in the change of mass. For the mode at 247 cm⁻¹ (Ag) with ⁶⁸Zn that is 247.0 × [√(1 − 0.518 × 0.0375) − 1] = -2.41 cm⁻¹, against -2.39 from the whole matrix. The shifts are harmonic, and leave out the change of volume and the disorder of a mixture of isotopes.

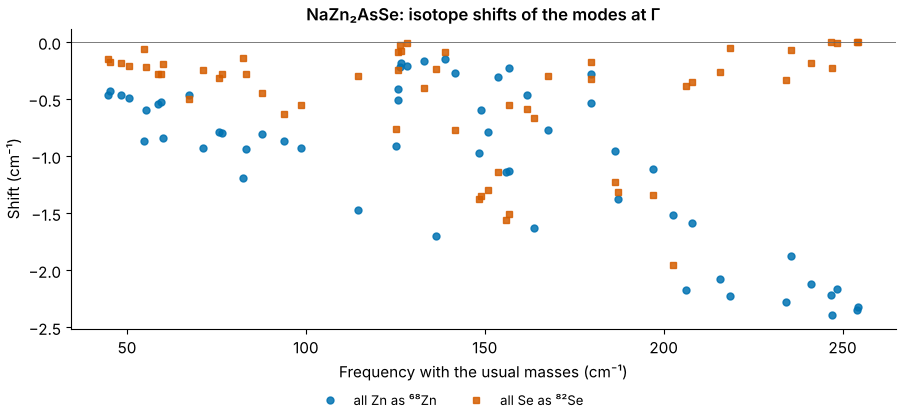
How far each real mode at Γ of ordering F1-1 (C2/m) moves when all atoms of one element are given another isotope's mass.
